# Thermal expansion and heat capacity: In4TeCl16, polymorph S8

The nominal charges in In4TeCl16 are In +3, Te +4 and Cl -1.

The phonons here are calculated in the learned interatomic potential that was used for the structure search.

A harmonic crystal doesn't expand. A real one does because its frequencies change with strain, so that straining it can lower the phonons' free energy at the cost of some elastic energy. Two routes are taken. The first expands to first order about the static structure, which gives every direction. The second finds the least of the free energy over several volumes, which also gives the bulk modulus against temperature, but it keeps the static shape of the cell at each volume. Neither includes the change of frequency that the phonons' own amplitudes bring.

## Polymorph S8

The structure (C2, 42 atoms) was taken from DFT and relaxed again in the learned potential, since phonons need a structure at rest in the forces that are used. Its volume went from 29.820 to 29.415 Å³ per atom, a change of −1.4%, and the furthest that an atom moved within the cell was 0.086 Å. The conventional cell is then a = 35.189, b = 10.980 and c = 6.413 Å, with α = 90.0°, β = 94.4° and γ = 90.0°.

The force constants come from moving each of the 42 atoms of the primitive cell by ±0.02 Å along three axes, in a supercell of 1512 atoms whose shortest repeat is 38.1 Å. On a mesh of 12×8×4 wave vectors, which avoids Γ, the frequencies reach 11.37 THz and average 5.01 THz. As interpolated, the lowest is imaginary, at 0.28i THz, and the 0.07% of the modes that are imaginary or under 0.1 THz are left out of every sum.

The softest interpolated modes were calculated again in supercells that hold their wave vectors, which are given in the conventional cell's reciprocal axes.

| q | Atoms in the supercell | Lowest mode as interpolated (THz) | Calculated directly (THz) |
| --- | --- | --- | --- |
| (−13/18, 1/18, 1/18) | 756 | 0.30i | 0.25 |
| (−1/2, −1/2, 0) | 84 | 0.32i | 0.34 |

The mesh's modes are spread as follows, per atom of the crystal. Each mode is divided among the elements by their shares of its kinetic energy.

| Frequency (THz) | All | Cl | In | Te |
| --- | --- | --- | --- | --- |
| 0.00 to 0.38 | 0.0110 | 0.0056 | 0.0027 | 0.0028 |
| 0.38 to 0.76 | 0.0595 | 0.0302 | 0.0133 | 0.0160 |
| 0.76 to 1.14 | 0.1326 | 0.0748 | 0.0408 | 0.0169 |
| 1.14 to 1.52 | 0.1551 | 0.0885 | 0.0588 | 0.0078 |
| 1.52 to 1.90 | 0.1560 | 0.0859 | 0.0591 | 0.0109 |
| 1.90 to 2.27 | 0.0770 | 0.0382 | 0.0330 | 0.0058 |
| 2.27 to 2.65 | 0.1925 | 0.1495 | 0.0313 | 0.0117 |
| 2.65 to 3.03 | 0.2210 | 0.1832 | 0.0288 | 0.0089 |
| 3.03 to 3.41 | 0.1076 | 0.0859 | 0.0201 | 0.0016 |
| 3.41 to 3.79 | 0.1729 | 0.1321 | 0.0392 | 0.0015 |
| 3.79 to 4.17 | 0.1493 | 0.0751 | 0.0708 | 0.0034 |
| 4.17 to 4.55 | 0.1830 | 0.1527 | 0.0216 | 0.0088 |
| 4.55 to 4.93 | 0.0138 | 0.0118 | 0.0001 | 0.0019 |
| 4.93 to 5.31 | 0.0451 | 0.0419 | 0.0003 | 0.0029 |
| 5.31 to 5.69 | 0.0914 | 0.0879 | 0.0004 | 0.0031 |
| 5.69 to 6.07 | 0.0475 | 0.0462 | 0.0011 | 0.0002 |
| 6.07 to 6.44 | 0.0379 | 0.0367 | 0.0011 | 0.0001 |
| 6.44 to 6.82 | 0.1063 | 0.1024 | 0.0035 | 0.0003 |
| 6.82 to 7.20 | 0.1119 | 0.1012 | 0.0069 | 0.0037 |
| 7.20 to 7.58 | 0.1065 | 0.0842 | 0.0169 | 0.0055 |
| 7.58 to 7.96 | 0.1488 | 0.1151 | 0.0299 | 0.0039 |
| 7.96 to 8.34 | 0.1114 | 0.0921 | 0.0181 | 0.0011 |
| 8.34 to 8.72 | 0.2625 | 0.2375 | 0.0237 | 0.0013 |
| 8.72 to 9.10 | 0.1921 | 0.1456 | 0.0455 | 0.0010 |
| 9.10 to 9.48 | 0.0110 | 0.0069 | 0.0038 | 0.0004 |
| 10.61 to 10.99 | 0.0322 | 0.0247 | 0.0001 | 0.0075 |
| 10.99 to 11.37 | 0.0630 | 0.0494 | 0.0002 | 0.0135 |

### Heat capacity and entropy

With x = hν/kT, a mode adds k·x²eˣ/(eˣ − 1)² to the heat capacity, k[x/(eˣ − 1) − ln(1 − e⁻ˣ)] to the entropy, and hν/2 + kT ln(1 − e⁻ˣ) to the free energy. These are averaged over the mesh, and given per atom. The mean square frequency is 33.40 THz², which corresponds to a Debye temperature of (h/k)·√(5⟨ν²⟩/3) = 358 K.

| T (K) | Free energy (meV) | Energy (meV) | Entropy (k) | Cv (k) | Cv (J/(g K)) |
| --- | --- | --- | --- | --- | --- |
| 0 | 31.08 | 31.08 | 0.0000 | 0.0000 | 0.0000 |
| 30 | 30.79 | 31.65 | 0.3348 | 0.5694 | 0.0861 |
| 40 | 30.41 | 32.25 | 0.5327 | 0.8154 | 0.1234 |
| 50 | 29.86 | 33.05 | 0.7393 | 1.0408 | 0.1575 |
| 75 | 27.71 | 35.83 | 1.2560 | 1.5221 | 0.2303 |
| 100 | 24.47 | 39.53 | 1.7472 | 1.8922 | 0.2863 |
| 125 | 20.21 | 43.91 | 2.2001 | 2.1617 | 0.3270 |
| 150 | 15.02 | 48.79 | 2.6122 | 2.3537 | 0.3561 |
| 200 | 2.18 | 59.49 | 3.3255 | 2.5916 | 0.3921 |
| 250 | −13.46 | 70.97 | 3.9192 | 2.7224 | 0.4119 |
| 300 | −31.46 | 82.88 | 4.4230 | 2.8002 | 0.4236 |
| 350 | −51.48 | 95.06 | 4.8586 | 2.8496 | 0.4311 |
| 400 | −73.26 | 107.41 | 5.2414 | 2.8828 | 0.4362 |
| 450 | −96.59 | 119.89 | 5.5824 | 2.9061 | 0.4397 |
| 500 | −121.31 | 132.45 | 5.8895 | 2.9230 | 0.4422 |
| 600 | −174.44 | 157.74 | 6.4246 | 2.9454 | 0.4456 |
| 700 | −231.81 | 183.19 | 6.8797 | 2.9591 | 0.4477 |
| 800 | −292.84 | 208.73 | 7.2755 | 2.9681 | 0.4490 |
| 900 | −357.07 | 234.33 | 7.6254 | 2.9742 | 0.4500 |
| 1000 | −424.15 | 259.98 | 7.9391 | 2.9787 | 0.4507 |

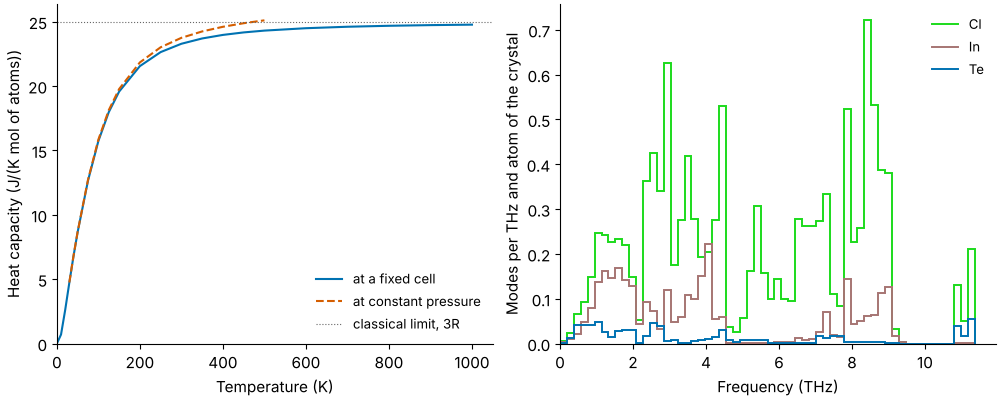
The lattice's heat capacity in S8 (left), and the density of the phonons from which it comes, divided among the elements by their shares of each mode's kinetic energy (right). The curve at constant pressure ends before the strain from warming passes 1.7% in the mean or 3% in one direction.

### Stiffness

The cell was strained by ±0.6% in each of the six Voigt directions, with shears as engineering strains, and its atoms were relaxed each time. x, y and z are the Cartesian axes in which the conventional cell's unit vectors are a = (1.000, 0.000, 0.000), b = (0.000, 1.000, 0.000), c = (−0.076, 0.000, 0.997). Stresses are in GPa, and positive in tension.

| Strain | xx | yy | zz | yz | xz | xy | Energy (meV/atom) | Largest shift (Å) |
| --- | --- | --- | --- | --- | --- | --- | --- | --- |
| +xx | 0.092 | 0.015 | 0.021 | 0.000 | 0.005 | 0.000 | 0.054 | 0.018 |
| −xx | −0.101 | −0.019 | −0.025 | 0.000 | −0.006 | 0.000 | 0.056 | 0.018 |
| +yy | 0.017 | 0.178 | 0.075 | 0.000 | −0.005 | 0.000 | 0.100 | 0.019 |
| −yy | −0.017 | −0.185 | −0.078 | 0.000 | 0.005 | 0.000 | 0.103 | 0.021 |
| +zz | 0.022 | 0.075 | 0.191 | 0.000 | −0.006 | 0.000 | 0.107 | 0.014 |
| −zz | −0.023 | −0.078 | −0.198 | 0.000 | 0.006 | 0.000 | 0.110 | 0.013 |
| +yz | 0.000 | −0.001 | −0.001 | 0.049 | 0.000 | −0.002 | 0.029 | 0.012 |
| −yz | 0.000 | −0.001 | −0.001 | −0.049 | 0.000 | 0.002 | 0.029 | 0.012 |
| +xz | 0.004 | −0.006 | −0.007 | 0.000 | 0.023 | 0.000 | 0.015 | 0.015 |
| −xz | −0.006 | 0.004 | 0.006 | 0.000 | −0.025 | 0.000 | 0.015 | 0.013 |
| +xy | 0.000 | −0.001 | −0.001 | −0.003 | 0.000 | 0.017 | 0.011 | 0.019 |
| −xy | −0.001 | −0.001 | −0.001 | 0.003 | 0.000 | −0.017 | 0.011 | 0.019 |

Each column of the stiffness is the difference between two such stresses over 0.012. So C₁₁ = (0.092 − (−0.101))/0.012 = 16.1 GPa. Making the matrix symmetric and giving it the relaxed structure's symmetry changes no entry by more than 0.1 GPa.

| C (GPa) | xx | yy | zz | yz | xz | xy |
| --- | --- | --- | --- | --- | --- | --- |
| xx | 16.1 | 2.8 | 3.8 | 0.0 | 0.9 | 0.0 |
| yy | 2.8 | 30.2 | 12.8 | 0.0 | −0.8 | 0.0 |
| zz | 3.8 | 12.8 | 32.4 | 0.0 | −1.1 | 0.0 |
| yz | 0.0 | 0.0 | 0.0 | 8.2 | 0.0 | −0.4 |
| xz | 0.9 | −0.8 | −1.1 | 0.0 | 4.0 | 0.0 |
| xy | 0.0 | 0.0 | 0.0 | −0.4 | 0.0 | 2.9 |

Its least eigenvalue is 2.8 GPa, so it resists every strain. Its inverse is the compliance S, and one over the sum of S's upper left nine entries is the static bulk modulus under even pressure, 10.9 GPa.

### Grüneisen parameters

The force constants were calculated again in each of the twelve strained cells. A mode with eigenvector e and angular frequency ω then has γᵢ = −⟨e|∂D/∂εᵢ|e⟩/(2ω²) = −∂ln ω/∂εᵢ, where D is the dynamical matrix, and its volume parameter is the mean of γ along x, y and z. The optical modes at Γ are these. Each tensor is given the relaxed structure's symmetry, since a supercell can have less. Modes within 0.005 THz share their mean. No separate long-range electric term is added to the phonons, so the splitting of longitudinal from transverse optical modes is missing at Γ and rough near it.

| Mode | THz | Mostly | γ xx | γ yy | γ zz | γ volume |
| --- | --- | --- | --- | --- | --- | --- |
| 4 | 0.48 | Cl 51% | 7.26 | −0.41 | 0.55 | 2.47 |
| 5 | 0.52 | In 50% | 6.70 | 0.43 | 1.63 | 2.92 |
| 6 | 0.53 | Cl 49% | 8.02 | 0.55 | 2.93 | 3.83 |
| 7 | 0.55 | In 53% | 6.92 | 1.03 | 0.38 | 2.78 |
| 8 | 0.86 | Cl 89% | 0.83 | 0.58 | 1.44 | 0.95 |
| 9 | 0.92 | Cl 52% | 2.51 | −0.75 | 2.96 | 1.57 |
| 10 | 0.97 | Cl 77% | 8.44 | 0.74 | 1.66 | 3.61 |
| 11 | 1.09 | Cl 51% | 4.89 | 0.62 | 2.58 | 2.70 |
| 12 | 1.14 | Cl 71% | −2.21 | −0.53 | −2.26 | −1.67 |
| 13 | 1.14 | In 52% | 6.14 | 1.44 | 1.38 | 2.98 |
| 14 | 1.25 | Cl 63% | 4.84 | 0.63 | 1.30 | 2.26 |
| 15 | 1.33 | In 62% | 1.95 | 0.51 | 0.61 | 1.02 |
| 16 | 1.47 | In 52% | 2.70 | 0.23 | 1.30 | 1.41 |
| 17 | 1.49 | Cl 54% | 2.08 | 1.34 | 0.73 | 1.39 |
| 18 | 1.52 | In 57% | 1.39 | 0.80 | −0.10 | 0.70 |
| 19 | 1.55 | Cl 90% | 2.53 | −0.04 | 4.53 | 2.34 |
| 20 | 1.65 | Cl 73% | 3.42 | 1.07 | 1.90 | 2.13 |
| 21 | 1.94 | Cl 97% | 3.36 | 0.98 | 2.00 | 2.11 |
| 22 | 2.01 | Cl 65% | 0.83 | −0.18 | 0.49 | 0.38 |
| 23 | 2.02 | In 84% | −0.13 | −0.07 | −0.09 | −0.10 |
| 24 | 2.02 | In 86% | −0.13 | −0.07 | −0.09 | −0.10 |
| 25 | 2.40 | Cl 73% | 0.55 | 0.39 | 0.62 | 0.52 |
| 26 | 2.46 | Cl 81% | 0.42 | 1.72 | 1.34 | 1.16 |
| 27 | 2.47 | Cl 77% | 0.35 | 2.01 | 1.00 | 1.12 |
| 28 | 2.53 | Cl 93% | 0.21 | 0.94 | 1.06 | 0.74 |
| 29 | 2.56 | In 52% | 0.20 | −0.09 | 0.60 | 0.24 |
| 30 | 2.57 | Cl 80% | 0.43 | 0.89 | 0.73 | 0.68 |
| 31 | 2.59 | Cl 87% | 0.70 | 0.82 | 1.04 | 0.85 |
| 32 | 2.62 | In 57% | 0.44 | −0.17 | 0.54 | 0.27 |
| 33 | 2.65 | Cl 98% | 0.86 | 0.95 | 0.27 | 0.70 |
| 34 | 2.65 | Cl 57% | 0.86 | 0.95 | 0.27 | 0.70 |
| 35 | 2.76 | Cl 93% | 0.46 | 1.62 | 0.88 | 0.99 |
| 36 | 2.77 | Cl 96% | 0.69 | 1.59 | 0.87 | 1.05 |
| 37 | 2.87 | Cl 73% | 0.31 | 0.51 | 0.35 | 0.39 |
| 38 | 2.94 | Cl 83% | 0.64 | 1.14 | 0.71 | 0.83 |
| 39 | 2.95 | Cl 87% | 0.64 | 1.14 | 0.71 | 0.83 |
| 40 | 2.96 | Cl 76% | 0.56 | 0.53 | 0.73 | 0.61 |
| 41 | 2.98 | Cl 54% | 0.28 | 1.59 | 0.34 | 0.74 |
| 42 | 2.99 | Cl 65% | 0.67 | 1.14 | 0.39 | 0.74 |
| 43 | 3.04 | Cl 93% | 0.42 | 1.71 | 1.49 | 1.21 |
| 44 | 3.10 | Cl 86% | 1.46 | 0.72 | 0.34 | 0.84 |
| 45 | 3.28 | Cl 88% | 0.26 | 0.83 | 1.09 | 0.73 |
| 46 | 3.30 | Cl 89% | 0.66 | 0.72 | 1.73 | 1.03 |
| 47 | 3.34 | Cl 89% | 0.46 | 0.93 | 0.94 | 0.78 |
| 48 | 3.44 | Cl 89% | 1.01 | 0.68 | 1.69 | 1.12 |
| 49 | 3.54 | Cl 80% | 0.47 | 0.77 | 0.39 | 0.55 |
| 50 | 3.56 | Cl 80% | 0.70 | 0.34 | 0.67 | 0.57 |
| 51 | 3.57 | Cl 80% | 0.78 | 0.19 | 0.88 | 0.61 |
| 52 | 3.58 | Cl 81% | 0.70 | 0.75 | 0.36 | 0.60 |
| 53 | 3.68 | Cl 95% | 0.82 | 1.69 | 1.63 | 1.38 |
| 54 | 3.74 | Cl 97% | 0.75 | 0.96 | 1.17 | 0.96 |
| 55 | 3.74 | Cl 99% | 0.75 | 0.96 | 1.17 | 0.96 |
| 56 | 3.91 | Cl 72% | 0.85 | 0.25 | 0.00 | 0.37 |
| 57 | 4.02 | In 80% | 0.09 | −0.06 | 0.01 | 0.01 |
| 58 | 4.02 | In 81% | 0.09 | −0.06 | 0.01 | 0.01 |
| 59 | 4.03 | In 81% | 0.09 | 0.00 | −0.09 | 0.00 |
| 60 | 4.03 | In 81% | 0.09 | 0.00 | −0.09 | 0.00 |
| 61 | 4.17 | In 61% | 0.14 | 0.25 | −0.01 | 0.13 |
| 62 | 4.21 | In 60% | 0.29 | 0.33 | 0.13 | 0.25 |
| 63 | 4.25 | Cl 91% | 0.68 | 0.10 | 0.26 | 0.35 |
| 64 | 4.36 | Cl 87% | 0.51 | 0.54 | 0.79 | 0.62 |
| 65 | 4.40 | Cl 95% | 0.09 | 0.05 | −0.15 | 0.00 |
| 66 | 4.45 | Cl 85% | 0.66 | 0.55 | 0.79 | 0.67 |
| 67 | 4.46 | Cl 96% | 0.95 | 0.34 | 0.27 | 0.52 |
| 68 | 4.48 | Cl 94% | 0.41 | 0.16 | 0.02 | 0.20 |
| 69 | 4.57 | Cl 76% | 0.47 | −0.02 | 0.17 | 0.21 |
| 70 | 5.43 | Cl 100% | 0.22 | 0.98 | 1.05 | 0.75 |
| 71 | 5.46 | Cl 99% | 0.25 | 0.99 | 0.98 | 0.74 |
| 72 | 5.47 | Cl 96% | 0.25 | 0.99 | 0.98 | 0.74 |
| 73 | 5.47 | Cl 99% | 0.25 | 0.99 | 0.98 | 0.74 |
| 74 | 5.54 | Cl 97% | 0.40 | 0.78 | 0.91 | 0.70 |
| 75 | 5.61 | Cl 86% | 0.36 | 0.44 | 0.33 | 0.38 |
| 76 | 5.65 | Cl 99% | 0.39 | 0.99 | 1.11 | 0.83 |
| 77 | 5.81 | Cl 93% | 0.21 | 0.81 | 0.47 | 0.50 |
| 78 | 5.87 | Cl 95% | 0.24 | 0.86 | 0.53 | 0.55 |
| 79 | 6.49 | Cl 97% | 0.06 | 0.18 | 1.39 | 0.54 |
| 80 | 6.50 | Cl 98% | 0.14 | 0.20 | 1.45 | 0.59 |
| 81 | 6.61 | Cl 97% | 0.12 | 1.36 | 0.24 | 0.57 |
| 82 | 6.65 | Cl 98% | 0.21 | 1.39 | 0.18 | 0.60 |
| 83 | 6.84 | Cl 91% | 0.06 | 0.36 | 0.89 | 0.44 |
| 84 | 6.85 | Cl 97% | 0.08 | 0.75 | 0.64 | 0.49 |
| 85 | 6.99 | Cl 89% | 0.16 | 0.18 | 0.76 | 0.37 |
| 86 | 7.07 | Cl 96% | 0.26 | 0.27 | 0.80 | 0.44 |
| 87 | 7.07 | Cl 78% | 0.26 | 0.27 | 0.80 | 0.44 |
| 88 | 7.19 | Cl 76% | 0.29 | 0.29 | 1.36 | 0.65 |
| 89 | 7.20 | Cl 78% | 0.32 | 0.39 | 1.17 | 0.63 |
| 90 | 7.24 | Cl 81% | 0.10 | 1.00 | 0.59 | 0.56 |
| 91 | 7.28 | Cl 79% | 0.19 | 1.18 | 0.40 | 0.59 |
| 92 | 7.32 | Cl 78% | 0.39 | 0.99 | 0.61 | 0.66 |
| 93 | 7.35 | Cl 80% | 0.35 | 1.03 | 0.55 | 0.64 |
| 94 | 7.57 | Cl 71% | 0.03 | 0.14 | 0.47 | 0.21 |
| 95 | 7.85 | Cl 86% | 0.01 | 0.68 | 1.00 | 0.56 |
| 96 | 7.86 | Cl 75% | 0.04 | 0.78 | 0.80 | 0.54 |
| 97 | 7.86 | Cl 86% | 0.04 | 0.78 | 0.80 | 0.54 |
| 98 | 7.89 | Cl 74% | 0.06 | 0.74 | 0.92 | 0.57 |
| 99 | 7.90 | Cl 76% | 0.11 | 0.84 | 0.99 | 0.65 |
| 100 | 8.03 | Cl 97% | 0.17 | 0.07 | 0.40 | 0.21 |
| 101 | 8.11 | Cl 85% | 0.12 | 0.32 | 0.46 | 0.30 |
| 102 | 8.12 | Cl 71% | 0.09 | 0.45 | 0.74 | 0.43 |
| 103 | 8.18 | Cl 91% | 0.24 | 0.17 | 0.38 | 0.26 |
| 104 | 8.29 | Cl 80% | 0.13 | 0.41 | 0.46 | 0.34 |
| 105 | 8.34 | Cl 100% | 0.15 | 0.30 | 0.30 | 0.25 |
| 106 | 8.40 | Cl 99% | 0.25 | 0.32 | 0.32 | 0.30 |
| 107 | 8.50 | Cl 98% | 0.23 | 0.41 | 0.20 | 0.28 |
| 108 | 8.53 | Cl 100% | 0.16 | 0.37 | 0.45 | 0.33 |
| 109 | 8.53 | Cl 99% | 0.16 | 0.37 | 0.45 | 0.33 |
| 110 | 8.57 | Cl 92% | 0.30 | 0.36 | 0.21 | 0.29 |
| 111 | 8.58 | Cl 100% | 0.09 | 0.39 | 0.35 | 0.28 |
| 112 | 8.59 | Cl 100% | 0.10 | 0.43 | 0.30 | 0.28 |
| 113 | 8.75 | Cl 70% | 0.10 | 0.62 | 0.16 | 0.30 |
| 114 | 8.76 | Cl 63% | −0.13 | 0.72 | 0.65 | 0.41 |
| 115 | 8.85 | Cl 81% | 0.18 | 0.42 | 0.26 | 0.29 |
| 116 | 8.86 | Cl 82% | 0.18 | 0.42 | 0.26 | 0.29 |
| 117 | 8.92 | Cl 79% | 0.28 | 0.35 | 0.39 | 0.34 |
| 118 | 8.92 | Cl 82% | 0.28 | 0.35 | 0.39 | 0.34 |
| 119 | 8.93 | Cl 78% | 0.29 | 0.52 | 0.30 | 0.37 |
| 120 | 8.99 | Cl 77% | 0.32 | 0.31 | 0.49 | 0.37 |
| 121 | 9.00 | Cl 71% | 0.26 | 0.61 | 0.21 | 0.36 |
| 122 | 9.36 | Cl 59% | 0.09 | 0.78 | 0.72 | 0.53 |
| 123 | 10.85 | Cl 76% | 0.02 | −0.01 | −0.07 | −0.02 |
| 124 | 11.19 | Cl 81% | 0.05 | −0.03 | −0.02 | 0.00 |
| 125 | 11.20 | Cl 73% | −0.01 | 0.02 | 0.01 | 0.01 |
| 126 | 11.25 | Cl 81% | 0.03 | −0.02 | 0.03 | 0.01 |

Over the whole mesh, with the branches numbered by frequency at each wave vector:

| Branch | Range (THz) | Mean γ | Its standard deviation | Heat capacity at 300 K (k) | Mostly |
| --- | --- | --- | --- | --- | --- |
| 1 | 0.28i to 0.69 | 2.02 | 2.24 | 0.906 | Cl 52% |
| 2 | 0.13 to 0.82 | 2.04 | 0.96 | 0.999 | Cl 51% |
| 3 | 0.16 to 1.02 | 2.28 | 0.81 | 0.999 | Cl 51% |
| 4 | 0.38 to 1.08 | 2.27 | 0.79 | 0.999 | Cl 52% |
| 5 | 0.50 to 1.16 | 1.93 | 0.55 | 0.998 | Cl 52% |
| 6 | 0.59 to 1.21 | 1.85 | 0.58 | 0.998 | Cl 54% |
| 7 | 0.65 to 1.28 | 1.95 | 0.71 | 0.998 | Cl 58% |
| 8 | 0.80 to 1.29 | 1.66 | 0.60 | 0.998 | Cl 64% |
| 9 | 0.83 to 1.31 | 1.70 | 0.60 | 0.997 | Cl 60% |
| 10 | 0.95 to 1.36 | 1.47 | 0.72 | 0.997 | Cl 59% |
| 11 | 0.98 to 1.42 | 1.53 | 0.65 | 0.997 | Cl 55% |
| 12 | 1.10 to 1.46 | 1.20 | 0.67 | 0.996 | Cl 57% |
| 13 | 1.13 to 1.51 | 0.70 | 0.81 | 0.996 | Cl 54% |
| 14 | 1.17 to 1.56 | 1.04 | 0.52 | 0.996 | Cl 56% |
| 15 | 1.20 to 1.60 | 1.17 | 0.57 | 0.995 | Cl 52% |
| 16 | 1.39 to 1.69 | 1.27 | 0.73 | 0.995 | Cl 52% |
| 17 | 1.50 to 1.71 | 1.50 | 0.82 | 0.995 | Cl 63% |
| 18 | 1.53 to 1.74 | 1.07 | 0.53 | 0.994 | Cl 55% |
| 19 | 1.55 to 1.78 | 0.95 | 0.40 | 0.994 | Cl 52% |
| 20 | 1.65 to 1.82 | 1.16 | 0.50 | 0.994 | Cl 59% |
| 21 | 1.76 to 1.94 | 1.29 | 0.56 | 0.993 | Cl 71% |
| 22 | 1.81 to 2.01 | 0.47 | 0.30 | 0.992 | Cl 46% |
| 23 | 1.84 to 2.39 | 0.46 | 0.28 | 0.991 | In 55% |
| 24 | 1.88 to 2.40 | 0.51 | 0.29 | 0.991 | Cl 48% |
| 25 | 1.91 to 2.48 | 0.76 | 0.28 | 0.990 | Cl 60% |
| 26 | 1.97 to 2.49 | 0.71 | 0.21 | 0.989 | Cl 61% |
| 27 | 2.32 to 2.50 | 1.06 | 0.26 | 0.988 | Cl 79% |
| 28 | 2.36 to 2.52 | 1.11 | 0.28 | 0.988 | Cl 79% |
| 29 | 2.41 to 2.57 | 1.08 | 0.30 | 0.987 | Cl 79% |
| 30 | 2.42 to 2.58 | 1.09 | 0.34 | 0.987 | Cl 80% |
| 31 | 2.45 to 2.62 | 0.75 | 0.54 | 0.986 | Cl 81% |
| 32 | 2.50 to 2.67 | 0.58 | 0.34 | 0.986 | Cl 81% |
| 33 | 2.53 to 2.69 | 0.58 | 0.26 | 0.985 | Cl 79% |
| 34 | 2.58 to 2.70 | 0.58 | 0.25 | 0.985 | Cl 77% |
| 35 | 2.64 to 2.81 | 0.74 | 0.33 | 0.984 | Cl 83% |
| 36 | 2.68 to 2.82 | 0.86 | 0.22 | 0.984 | Cl 86% |
| 37 | 2.81 to 2.90 | 0.71 | 0.09 | 0.983 | Cl 85% |
| 38 | 2.83 to 2.92 | 0.75 | 0.09 | 0.983 | Cl 86% |
| 39 | 2.88 to 2.97 | 0.77 | 0.09 | 0.982 | Cl 84% |
| 40 | 2.90 to 2.98 | 0.82 | 0.07 | 0.982 | Cl 85% |
| 41 | 2.93 to 3.01 | 0.81 | 0.09 | 0.982 | Cl 84% |
| 42 | 2.96 to 3.13 | 0.75 | 0.11 | 0.981 | Cl 79% |
| 43 | 2.98 to 3.36 | 0.74 | 0.18 | 0.980 | Cl 76% |
| 44 | 3.00 to 3.40 | 0.81 | 0.21 | 0.979 | Cl 79% |
| 45 | 3.03 to 3.44 | 0.76 | 0.17 | 0.977 | Cl 78% |
| 46 | 3.06 to 3.47 | 0.81 | 0.15 | 0.977 | Cl 79% |
| 47 | 3.30 to 3.52 | 0.87 | 0.13 | 0.975 | Cl 84% |
| 48 | 3.32 to 3.55 | 0.81 | 0.15 | 0.975 | Cl 82% |
| 49 | 3.32 to 3.57 | 0.79 | 0.11 | 0.974 | Cl 81% |
| 50 | 3.34 to 3.60 | 0.85 | 0.12 | 0.974 | Cl 81% |
| 51 | 3.39 to 3.71 | 0.56 | 0.24 | 0.973 | Cl 77% |
| 52 | 3.40 to 3.79 | 0.63 | 0.27 | 0.972 | Cl 70% |
| 53 | 3.42 to 3.82 | 0.57 | 0.23 | 0.972 | Cl 73% |
| 54 | 3.44 to 3.87 | 0.55 | 0.19 | 0.971 | Cl 63% |
| 55 | 3.68 to 3.91 | 0.45 | 0.21 | 0.970 | Cl 62% |
| 56 | 3.82 to 3.99 | 0.32 | 0.13 | 0.968 | Cl 59% |
| 57 | 3.86 to 4.13 | 0.29 | 0.14 | 0.967 | In 52% |
| 58 | 3.89 to 4.15 | 0.24 | 0.11 | 0.966 | In 54% |
| 59 | 3.93 to 4.20 | 0.27 | 0.12 | 0.966 | In 53% |
| 60 | 3.97 to 4.21 | 0.28 | 0.12 | 0.965 | Cl 50% |
| 61 | 4.09 to 4.29 | 0.33 | 0.10 | 0.963 | Cl 72% |
| 62 | 4.14 to 4.32 | 0.36 | 0.10 | 0.962 | Cl 78% |
| 63 | 4.24 to 4.42 | 0.48 | 0.11 | 0.961 | Cl 84% |
| 64 | 4.29 to 4.44 | 0.46 | 0.10 | 0.960 | Cl 82% |
| 65 | 4.35 to 4.46 | 0.33 | 0.16 | 0.959 | Cl 86% |
| 66 | 4.41 to 4.50 | 0.34 | 0.13 | 0.959 | Cl 87% |
| 67 | 4.46 to 4.54 | 0.44 | 0.09 | 0.958 | Cl 85% |
| 68 | 4.49 to 4.55 | 0.23 | 0.07 | 0.957 | Cl 87% |
| 69 | 4.58 to 5.07 | 0.12 | 0.05 | 0.951 | Cl 86% |
| 70 | 5.08 to 5.44 | 0.64 | 0.24 | 0.943 | Cl 96% |
| 71 | 5.14 to 5.46 | 0.74 | 0.10 | 0.942 | Cl 98% |
| 72 | 5.20 to 5.55 | 0.60 | 0.25 | 0.940 | Cl 94% |
| 73 | 5.23 to 5.58 | 0.74 | 0.09 | 0.939 | Cl 98% |
| 74 | 5.29 to 5.68 | 0.65 | 0.23 | 0.938 | Cl 94% |
| 75 | 5.56 to 6.29 | 0.65 | 0.07 | 0.930 | Cl 98% |
| 76 | 5.60 to 6.34 | 0.63 | 0.09 | 0.929 | Cl 97% |
| 77 | 5.84 to 6.45 | 0.55 | 0.05 | 0.923 | Cl 97% |
| 78 | 5.89 to 6.50 | 0.56 | 0.05 | 0.921 | Cl 96% |
| 79 | 6.43 to 6.83 | 0.49 | 0.03 | 0.914 | Cl 96% |
| 80 | 6.46 to 6.86 | 0.49 | 0.04 | 0.912 | Cl 96% |
| 81 | 6.53 to 6.92 | 0.49 | 0.03 | 0.910 | Cl 97% |
| 82 | 6.53 to 6.94 | 0.50 | 0.03 | 0.909 | Cl 96% |
| 83 | 6.70 to 7.02 | 0.51 | 0.02 | 0.906 | Cl 97% |
| 84 | 6.72 to 7.10 | 0.53 | 0.02 | 0.904 | Cl 96% |
| 85 | 6.81 to 7.12 | 0.52 | 0.03 | 0.902 | Cl 92% |
| 86 | 6.85 to 7.17 | 0.51 | 0.06 | 0.900 | Cl 89% |
| 87 | 7.04 to 7.25 | 0.43 | 0.13 | 0.898 | Cl 80% |
| 88 | 7.17 to 7.31 | 0.56 | 0.05 | 0.896 | Cl 83% |
| 89 | 7.22 to 7.34 | 0.54 | 0.06 | 0.894 | Cl 80% |
| 90 | 7.26 to 7.44 | 0.55 | 0.06 | 0.892 | Cl 80% |
| 91 | 7.29 to 7.52 | 0.52 | 0.11 | 0.890 | Cl 78% |
| 92 | 7.34 to 7.67 | 0.34 | 0.11 | 0.886 | Cl 72% |
| 93 | 7.36 to 7.85 | 0.58 | 0.09 | 0.882 | Cl 77% |
| 94 | 7.60 to 7.85 | 0.60 | 0.08 | 0.880 | Cl 79% |
| 95 | 7.81 to 7.89 | 0.61 | 0.03 | 0.879 | Cl 79% |
| 96 | 7.82 to 7.91 | 0.61 | 0.03 | 0.878 | Cl 79% |
| 97 | 7.85 to 7.97 | 0.55 | 0.06 | 0.877 | Cl 77% |
| 98 | 7.86 to 7.99 | 0.50 | 0.05 | 0.876 | Cl 74% |
| 99 | 7.90 to 8.11 | 0.36 | 0.13 | 0.873 | Cl 84% |
| 100 | 8.03 to 8.17 | 0.30 | 0.07 | 0.871 | Cl 87% |
| 101 | 8.08 to 8.36 | 0.31 | 0.07 | 0.868 | Cl 84% |
| 102 | 8.13 to 8.37 | 0.33 | 0.05 | 0.866 | Cl 80% |
| 103 | 8.18 to 8.41 | 0.31 | 0.05 | 0.864 | Cl 85% |
| 104 | 8.28 to 8.42 | 0.29 | 0.03 | 0.863 | Cl 91% |
| 105 | 8.33 to 8.45 | 0.30 | 0.04 | 0.862 | Cl 91% |
| 106 | 8.40 to 8.48 | 0.30 | 0.02 | 0.861 | Cl 92% |
| 107 | 8.43 to 8.53 | 0.31 | 0.04 | 0.860 | Cl 93% |
| 108 | 8.44 to 8.56 | 0.31 | 0.02 | 0.859 | Cl 94% |
| 109 | 8.48 to 8.57 | 0.31 | 0.02 | 0.858 | Cl 94% |
| 110 | 8.49 to 8.59 | 0.30 | 0.02 | 0.858 | Cl 95% |
| 111 | 8.51 to 8.62 | 0.31 | 0.03 | 0.857 | Cl 95% |
| 112 | 8.55 to 8.72 | 0.33 | 0.04 | 0.856 | Cl 85% |
| 113 | 8.56 to 8.75 | 0.32 | 0.04 | 0.854 | Cl 81% |
| 114 | 8.57 to 8.85 | 0.32 | 0.03 | 0.853 | Cl 79% |
| 115 | 8.67 to 8.86 | 0.31 | 0.02 | 0.851 | Cl 78% |
| 116 | 8.70 to 8.91 | 0.32 | 0.02 | 0.850 | Cl 77% |
| 117 | 8.78 to 8.91 | 0.33 | 0.02 | 0.848 | Cl 77% |
| 118 | 8.81 to 8.94 | 0.34 | 0.03 | 0.847 | Cl 77% |
| 119 | 8.93 to 9.00 | 0.36 | 0.01 | 0.845 | Cl 76% |
| 120 | 8.94 to 9.09 | 0.37 | 0.03 | 0.844 | Cl 74% |
| 121 | 8.99 to 9.23 | 0.39 | 0.03 | 0.843 | Cl 72% |
| 122 | 9.00 to 9.40 | 0.42 | 0.06 | 0.840 | Cl 69% |
| 123 | 10.85 to 10.91 | −0.01 | 0.00 | 0.782 | Cl 77% |
| 124 | 10.91 to 11.21 | −0.01 | 0.01 | 0.776 | Cl 76% |
| 125 | 11.20 to 11.27 | 0.02 | 0.00 | 0.769 | Cl 80% |
| 126 | 11.25 to 11.37 | 0.01 | 0.00 | 0.767 | Cl 79% |

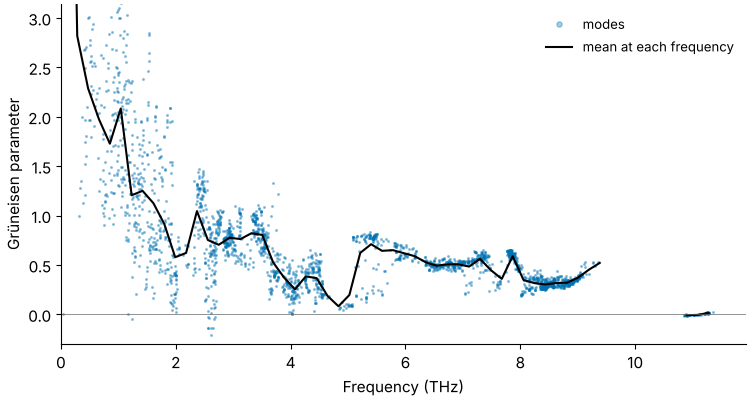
The volume Grüneisen parameters of 2,500 modes of S8 picked at random from the mesh, of which 15 lie outside the plot. A positive one softens as the crystal swells. Modes with a negative one hold 1.8% of the heat capacity at 300 K.

### Expansion to first order

Warming at a fixed cell builds up a thermal pressure, positive in compression, whose slope with temperature is Σ c·γᵢ/V over the modes, where c is a mode's heat capacity. Letting the cell yield turns that into α = S·Σ c·γ/V. At 300 K, Cv = 2.8002 k per atom and V = 29.415 Å³ per atom, so Cv/V = 1.3143 MPa/K.

| Direction | γ, weighted by heat capacity | Thermal pressure's slope (MPa/K) | α (10⁻⁶/K) |
| --- | --- | --- | --- |
| xx | 0.791 | 1.040 | 58.15 |
| yy | 0.600 | 0.789 | 13.71 |
| zz | 0.710 | 0.933 | 16.57 |
| yz | 0.000 | 0.000 | 0.00 |
| xz | 0.022 | 0.028 | 1.23 |
| xy | 0.000 | 0.000 | 0.00 |

The first three add up to a volume coefficient of 88.4×10⁻⁶/K, and the shears are engineering strains. The tensor's principal values are 13.7, 16.6, 58.2×10⁻⁶/K. Zero-point motion alone swells the static cell by 0.67% in volume. The heat capacity at constant pressure adds T·V·α·C·α, which is 0.0555 k per atom at 300 K.

| T (K) | γ = αBV/Cv | α along a (10⁻⁶/K) | along b | along c | α volume | Volume over the static one (%) | Cp (J/(K mol of atoms)) |
| --- | --- | --- | --- | --- | --- | --- | --- |
| 30 | 1.600 | 34.21 | 0.56 | 4.62 | 39.29 | 0.722 | 4.745 |
| 40 | 1.369 | 40.04 | 2.02 | 6.24 | 48.15 | 0.766 | 6.801 |
| 50 | 1.223 | 44.06 | 3.46 | 7.58 | 54.89 | 0.818 | 8.687 |
| 75 | 1.012 | 49.94 | 6.48 | 10.27 | 66.45 | 0.970 | 12.725 |
| 100 | 0.903 | 52.98 | 8.69 | 12.25 | 73.69 | 1.146 | 15.843 |
| 125 | 0.841 | 54.76 | 10.24 | 13.63 | 78.42 | 1.337 | 18.127 |
| 150 | 0.804 | 55.88 | 11.32 | 14.59 | 81.59 | 1.537 | 19.769 |
| 200 | 0.763 | 57.14 | 12.61 | 15.74 | 85.32 | 1.955 | 21.835 |
| 250 | 0.743 | 57.78 | 13.31 | 16.36 | 87.29 | 2.387 | 23.010 |
| 300 | 0.732 | 58.15 | 13.71 | 16.72 | 88.43 | 2.827 | 23.743 |
| 350 | 0.725 | 58.38 | 13.97 | 16.94 | 89.15 | 3.271 | 24.240 |
| 400 | 0.721 | 58.53 | 14.14 | 17.10 | 89.63 | 3.718 | 24.600 |
| 450 | 0.718 | 58.64 | 14.26 | 17.20 | 89.97 | 4.167 | 24.877 |
| 500 | 0.716 | 58.71 | 14.35 | 17.28 | 90.21 | 4.618 | 25.101 |

Under 30 K the mesh is too coarse for the few modes that count. By 600 K the strain from warming has passed 1.7% in the mean or 3% in one direction, and a theory of first order gives no value.

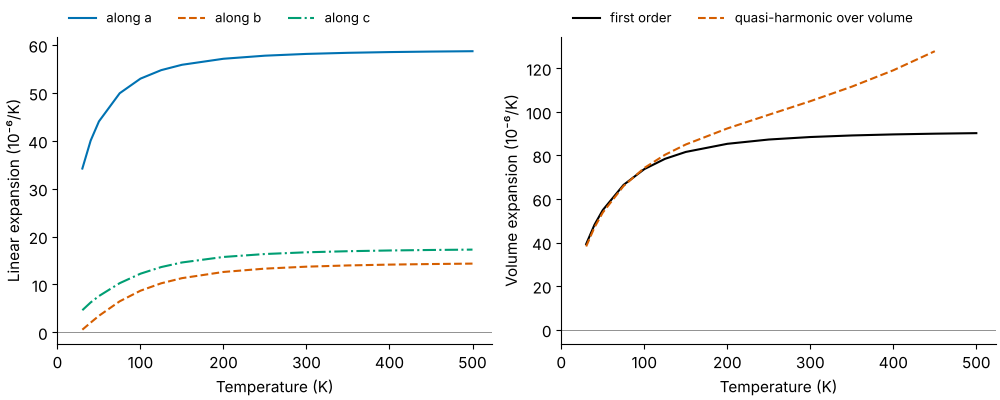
The coefficients of thermal expansion of S8, along the conventional cell's axes to first order (left) and of its volume (right). The first-order curves end before the strain from warming passes 1.7% in the mean or 3% in one direction. The quasi-harmonic curve ends where its least free energy leaves the volumes in the fit, or at 1,000 K.

### The quasi-harmonic approximation over volume

At each of these volumes the cell's shape and the atoms were relaxed in the static potential, and the phonons were calculated again. Energies are in meV per atom, the static one being measured from the static minimum.

| Change (%) | Volume (Å³/atom) | Static energy | Static pressure (GPa) | Lowest mode (THz) | Mean (THz) | Phonons' free energy at 0 K | 300 K | 600 K | 900 K | In the fit |
| --- | --- | --- | --- | --- | --- | --- | --- | --- | --- | --- |
| −3.5 | 28.385 | 1.38 | 0.457 | 0.24i | 5.096 | 31.61 | −29.52 | −170.72 | −351.58 | no |
| −2.0 | 28.827 | 0.43 | 0.242 | 0.26i | 5.057 | 31.37 | −30.40 | −172.42 | −354.09 | yes |
| −1.0 | 29.121 | 0.10 | 0.115 | 0.27i | 5.033 | 31.22 | −30.96 | −173.48 | −355.67 | yes |
| 0.0 | 29.415 | 0.00 | 0.000 | 0.28i | 5.010 | 31.08 | −31.46 | −174.43 | −357.06 | yes |
| 1.0 | 29.709 | 0.10 | −0.104 | 0.28i | 4.990 | 30.95 | −32.00 | −175.48 | −358.63 | yes |
| 2.0 | 30.003 | 0.38 | −0.196 | 0.29i | 4.970 | 30.83 | −32.53 | −176.51 | −360.15 | yes |
| 3.5 | 30.444 | 1.08 | −0.316 | 0.30i | 4.944 | 30.67 | −33.31 | −178.04 | −362.43 | yes |
| 5.0 | 30.886 | 2.10 | −0.415 | 0.31i | 4.921 | 30.53 | −34.05 | −179.47 | −364.56 | yes |
| 7.0 | 31.474 | 3.82 | −0.516 | 0.33i | 4.895 | 30.37 | −34.90 | −181.09 | −366.94 | no |
| 9.5 | 32.209 | 6.39 | −0.593 | 0.37i | 4.871 | 30.22 | −35.86 | −182.90 | −369.56 | no |

Modes that are imaginary or under 0.1 THz are left out of the sums, and take their entropy with them. So the fit uses the longest run of volumes round the static one in which a real lowest mode keeps a third of its frequency, the share that is left out changes by under 0.05%, the cell relaxed, and the results lie on smooth curves.

The static energy is fitted by a third-order Birch–Murnaghan curve, which gives the calculated pressures within 0.01 GPa, and the phonons' free energy by a parabola, which misses it at 300 K by at most 0.018 meV per atom. Their sum F is least at the equilibrium volume. There B = V·∂²F/∂V², α = (∂s/∂V)/B with s the entropy, and Cp = Cv + T·V·B·α².

| T (K) | Volume (Å³/atom) | B (GPa) | α volume (10⁻⁶/K) | The same to first order | Cp (J/(K mol of atoms)) |
| --- | --- | --- | --- | --- | --- |
| 0 | 29.6086 | 10.7 | 0.0 | 0.0 | 0.000 |
| 50 | 29.6523 | 10.5 | 53.8 | 54.9 | 8.725 |
| 75 | 29.6966 | 10.3 | 65.9 | 66.4 | 12.762 |
| 100 | 29.7491 | 10.1 | 74.2 | 73.7 | 15.880 |
| 125 | 29.8068 | 9.9 | 80.3 | 78.4 | 18.161 |
| 150 | 29.8685 | 9.7 | 85.0 | 81.6 | 19.800 |
| 200 | 30.0013 | 9.2 | 92.4 | 85.3 | 21.866 |
| 250 | 30.1450 | 8.8 | 98.7 | 87.3 | 23.051 |
| 300 | 30.2989 | 8.3 | 104.9 | 88.4 | 23.806 |
| 350 | 30.4631 | 7.9 | 111.6 | 89.2 | 24.340 |
| 400 | 30.6391 | 7.4 | 119.1 | 89.6 | 24.757 |
| 450 | 30.8286 | 6.9 | 127.8 | 90.0 | 25.114 |

By 500 K the least free energy has left the volumes in the fit, and no value is given.

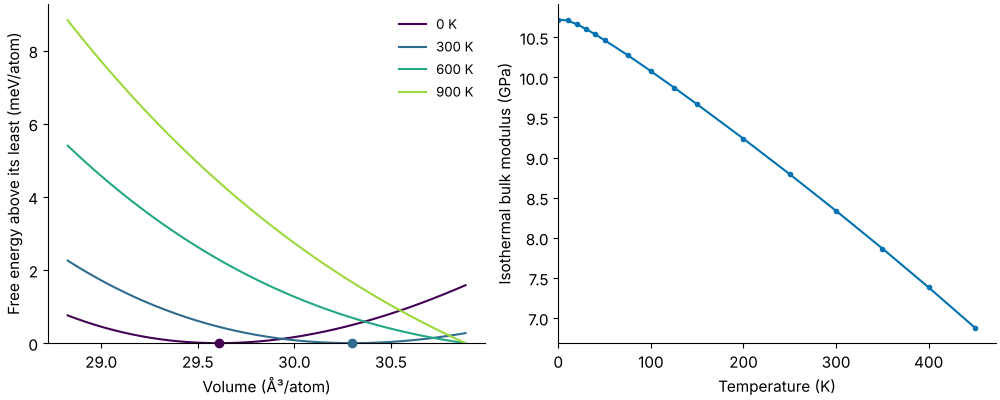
The fitted quasi-harmonic free energy of S8 against volume, each curve measured from its own lowest value, with a dot on each minimum that lies inside the range (left). The bulk modulus is the curvature at the minimum (right).

### Error bars

The first-order calculation was repeated with a supercell of 630 atoms, a mesh of 8×6×4 and strains of ±1.0%. Its lowest mode is 0.39i THz. At 300 K the two runs give the following.

| Run | α along a (10⁻⁶/K) | along b | along c | α volume | γ = αBV/Cv | Static B (GPa) | Cp (J/(K mol of atoms)) | Entropy (J/(K mol of atoms)) |
| --- | --- | --- | --- | --- | --- | --- | --- | --- |
| Main | 58.15 | 13.71 | 16.72 | 88.43 | 0.73 | 10.88 | 23.74 | 36.77 |
| Repeated | 58.60 | 13.47 | 17.45 | 89.26 | 0.74 | 10.93 | 23.75 | 36.78 |

The fit over volume was repeated without an outer volume.

| Fit | B (GPa) | α volume (10⁻⁶/K) |
| --- | --- | --- |
| All volumes | 8.34 | 104.88 |
| Without the smallest | 8.30 | 105.29 |
| Without the largest | 8.04 | 111.98 |

The potential was tested against r²SCAN+rVV10 in a cell of 42 atoms of S8, at rest and with every atom moved at random by about 0.06 Å along each axis, one way and then the opposite way. The part of the forces that changes sign is harmonic, and the part that keeps its sign is anharmonic.

| Part | DFT's rms force (eV/Å) | The potential's over DFT's, by least squares | Rms miss |
| --- | --- | --- | --- |
| Harmonic | 0.4553 | 0.97 | 5% |
| Anharmonic | 0.1210 | 1.02 | 4% |

Scaling each set of constants to match DFT gives a further row. The expansion goes as the cubic constants over the square of the harmonic ones, γ as their plain ratio, B as the harmonic ones, and the entropy as −1.5R times their logarithm.

| Value | Source | Arithmetic | Change |
| --- | --- | --- | --- |
| Volume expansion, first order (10⁻⁶/K) | supercell, mesh and strain | 89.26 − 88.43 | 0.83 |
| Volume expansion, first order (10⁻⁶/K) | the two theories | 104.88 − 88.43 | 16.45 |
| Volume expansion, first order (10⁻⁶/K) | the overall force ratio to DFT | 88.43 × (0.97²/1.02 − 1) | −6.86 |
| Volume expansion, quasi-harmonic over volume (10⁻⁶/K) | the two theories | 88.43 − 104.88 | −16.45 |
| Volume expansion, quasi-harmonic over volume (10⁻⁶/K) | the fit's range | 111.98 − 104.88 | 7.10 |
| Volume expansion, quasi-harmonic over volume (10⁻⁶/K) | the overall force ratio to DFT | 104.88 × (0.97²/1.02 − 1) | −8.13 |
| Grüneisen parameter, αBV/Cv | supercell, mesh and strain | 0.74 − 0.73 | 0.01 |
| Grüneisen parameter, αBV/Cv | the two theories | 16.45 × 0.0083, which is BV/Cv in 10⁶ K | 0.14 |
| Grüneisen parameter, αBV/Cv | the overall force ratio to DFT | 0.73 × (0.97/1.02 − 1) | −0.04 |
| Cp (J/(K mol of atoms)) | supercell, mesh and strain | 23.75 − 23.74 | 0.01 |
| Cp (J/(K mol of atoms)) | the expansion's bar | 2 × 17.84/88.43 × 0.46, which is Cp − Cv | 0.19 |
| Vibrational entropy (J/(K mol of atoms)) | supercell, mesh and strain | 36.78 − 36.77 | 0.01 |
| Vibrational entropy (J/(K mol of atoms)) | the overall force ratio to DFT | 1.5R × ln 0.97 | −0.38 |
| Static bulk modulus (GPa) | supercell, mesh and strain | 10.93 − 10.88 | 0.05 |
| Static bulk modulus (GPa) | the overall force ratio to DFT | 10.88 × (1/0.97 − 1) | 0.34 |
| Bulk modulus, quasi-harmonic over volume (GPa) | the fit's range | 8.04 − 8.34 | −0.30 |
| Bulk modulus, quasi-harmonic over volume (GPa) | the overall force ratio to DFT | 8.34 × (1/0.97 − 1) | 0.26 |

A value's bar is the root of the sum of the squares of its changes, and at least one in the last place that is printed.

## The polymorph's values

| At 300 K | Value | Error bar | The bar covers |
| --- | --- | --- | --- |
| Volume expansion, first order (10⁻⁶/K) | 88.4 | ±17.8 | supercell, mesh and strain; the two theories; the overall force ratio to DFT |
| Volume expansion, quasi-harmonic over volume (10⁻⁶/K) | 104.9 | ±19.7 | the two theories; the fit's range; the overall force ratio to DFT |
| Grüneisen parameter, αBV/Cv | 0.73 | ±0.15 | supercell, mesh and strain; the two theories; the overall force ratio to DFT |
| Cp (J/(K mol of atoms)) | 23.74 | ±0.19 | supercell, mesh and strain; the expansion's bar |
| Vibrational entropy (J/(K mol of atoms)) | 36.77 | ±0.38 | supercell, mesh and strain; the overall force ratio to DFT |
| Static bulk modulus (GPa) | 10.9 | ±0.3 | supercell, mesh and strain; the overall force ratio to DFT |
| Bulk modulus, quasi-harmonic over volume (GPa) | 8.3 | ±0.4 | the fit's range; the overall force ratio to DFT |
| Cp (J/(g K)) | 0.432 | ±0.003 | supercell, mesh and strain; the expansion's bar |
| Debye temperature of the hot limit, from the mean square frequency (K) | 358 | not calculated | nothing |

The linear expansion of S8 at 300 K, to first order and in 10⁻⁶/K, is:

| Run | Along a | Along b | Along c | Least principal value | Middle | Greatest |
| --- | --- | --- | --- | --- | --- | --- |
| Main | 58.2 | 13.7 | 16.7 | 13.7 | 16.6 | 58.2 |
| Repeated with other settings | 58.6 | 13.5 | 17.4 | 13.5 | 17.2 | 58.6 |

As a test, six supercells were drawn from the harmonic phonons' own distribution of displacements, with zero-point motion. This is the rms force that the harmonic constants miss in them, as a share of the whole, at the first of 100, 300 and 600 K where it passes 40%. The test's supercell is smaller than the phonons', and has harmonic constants of its own. A large share need not shift an element's mean frequency much.

| T (K) | All atoms of S8 | Cl | In | Te |
| --- | --- | --- | --- | --- |
| 300 | 34% | 34% | 28% | 45% |
| 600 | 47% | 47% | 41% | 60% |

No bar covers anharmonicity beyond the quasi-harmonic level or the functional's error. The test against DFT enters only as overall ratios of the forces in a fixed cell, and strains nothing, so the potential's error can be far over these bars, most of all in the bulk modulus. With the force constants interpolated between the supercell's own wave vectors, S8 has imaginary modes down to 0.32i THz, which are left out of any sum that meets them. At q = (−1/2, −1/2, 0) in the conventional cell's reciprocal axes, interpolation gives 0.32i THz, and a supercell that holds that wave vector gives 0.34 THz. So that mode is an artefact of the interpolation. False softness tends to overstate the atoms' thermal motion, and makes other values that hang on the lowest modes less sure. In S8 47% of the rms force at 600 K isn't harmonic, so its values at that temperature and above are rough. For Te in S8 45% of the rms force isn't harmonic at 300 K, so that element's motion is rough from there. No separate long-range electric term is added to the phonons, so the splitting of longitudinal from transverse optical modes is missing at Γ and rough near it. Values above room temperature assume that the phase survives.
